# Thermoelectric transport: Zn3Ag2As2O9, polymorph S1

The bands are VASP's, in r²SCAN, with a Hubbard U where the polymorph has one.

The nominal charges in Zn3Ag2As2O9 are Zn +2, Ag +1, As +5 and O -2.

## Thermoelectric transport in Zn3Ag2As2O9 (S1)

The values are those of state S1, which stands for the polymorph. The bands, and any rates of scattering, are those of the calculation of the carriers.

### From the bands alone

The Seebeck coefficient S is the mean entropy that a carrier takes with it, over its charge. It depends on how the time between collisions changes with energy, and not on its size, so with few carriers, all of one kind, the bands nearly settle it. Rigid bands are filled to each doping. Two simple models show how much it hangs on the scattering: one time for all carriers, and a rate in proportion to the density of states, as sound waves give. σ/τ is the conductivity for each second of that one time. A mean S is tr(σS)/tr σ, in which each direction counts by its conductivity, so off-diagonal terms can put it outside the three entries shown. The second model's rate can turn the sign of S, which is that model's doing and no prediction. Where heat excites about as many carriers as the doping gives, electrons and holes cancel in S, which then hangs on the gap and on the ratio of their times.

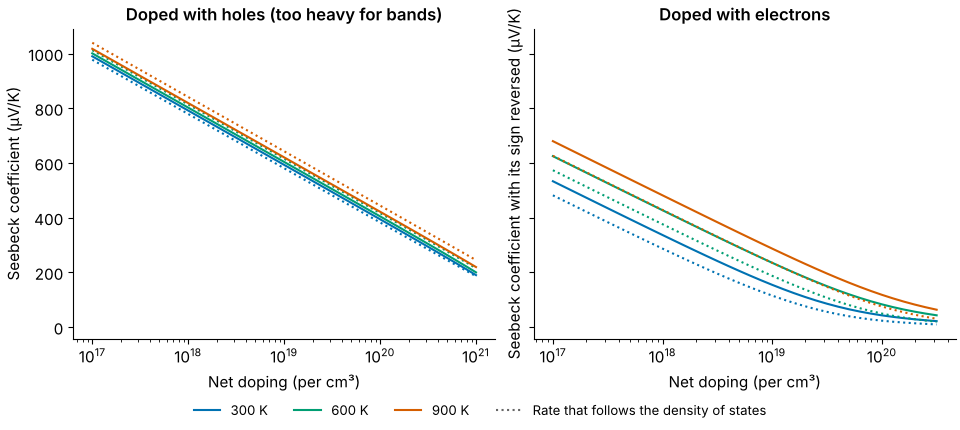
The Seebeck coefficient of Zn3Ag2As2O9 (S1) from its bands alone, for grains side by side. Solid lines give every carrier the same time between collisions, and dotted ones a rate of scattering in proportion to the density of states. Where the carriers are too heavy for bands, the values are only formal.

With holes, which are too heavy for band transport, so that these are formal values, BoltzTraP2's sums give the following, with S in μV/K:

| T (K) | Net doping per cm³ | Fermi level into the band (eV) | S xx | S yy | S zz | Mean S | Mean S in the second model | σ/τ (S/(m s)) |
| --- | --- | --- | --- | --- | --- | --- | --- | --- |
| 300 | 10¹⁷ | −0.256 | +989 | +998 | +983 | +990 | +977 | 1.16×10¹⁴ |
| 300 | 3×10¹⁷ | −0.228 | +894 | +903 | +888 | +895 | +883 | 3.48×10¹⁴ |
| 300 | 10¹⁸ | −0.197 | +790 | +800 | +784 | +792 | +779 | 1.16×10¹⁵ |
| 300 | 3×10¹⁸ | −0.169 | +696 | +705 | +690 | +697 | +684 | 3.48×10¹⁵ |
| 300 | 10¹⁹ | −0.137 | +592 | +601 | +586 | +593 | +581 | 1.16×10¹⁶ |
| 300 | 3×10¹⁹ | −0.109 | +497 | +506 | +491 | +498 | +486 | 3.47×10¹⁶ |
| 300 | 10²⁰ | −0.077 | +393 | +402 | +387 | +394 | +383 | 1.15×10¹⁷ |
| 300 | 3×10²⁰ | −0.048 | +297 | +306 | +291 | +298 | +288 | 3.39×10¹⁷ |
| 300 | 10²¹ | −0.014 | +188 | +198 | +184 | +190 | +186 | 1.06×10¹⁸ |
| 600 | 10¹⁷ | −0.550 | +1005 | +1009 | +997 | +1001 | +1012 | 6.75×10¹³ |
| 600 | 3×10¹⁷ | −0.493 | +910 | +914 | +902 | +906 | +917 | 2.03×10¹⁴ |
| 600 | 10¹⁸ | −0.431 | +806 | +810 | +798 | +802 | +814 | 6.75×10¹⁴ |
| 600 | 3×10¹⁸ | −0.374 | +712 | +716 | +704 | +708 | +719 | 2.03×10¹⁵ |
| 600 | 10¹⁹ | −0.311 | +608 | +612 | +600 | +604 | +615 | 6.75×10¹⁵ |
| 600 | 3×10¹⁹ | −0.255 | +513 | +517 | +505 | +509 | +521 | 2.02×10¹⁶ |
| 600 | 10²⁰ | −0.192 | +409 | +413 | +401 | +405 | +417 | 6.70×10¹⁶ |
| 600 | 3×10²⁰ | −0.134 | +313 | +317 | +305 | +309 | +321 | 1.97×10¹⁷ |
| 600 | 10²¹ | −0.067 | +205 | +209 | +196 | +200 | +215 | 6.17×10¹⁷ |
| 900 | 10¹⁷ | −0.848 | +1032 | +1032 | +1011 | +1017 | +1040 | 4.83×10¹³ |
| 900 | 3×10¹⁷ | −0.762 | +937 | +937 | +917 | +923 | +945 | 1.45×10¹⁴ |
| 900 | 10¹⁸ | −0.669 | +833 | +833 | +813 | +819 | +841 | 4.83×10¹⁴ |
| 900 | 3×10¹⁸ | −0.584 | +739 | +738 | +718 | +724 | +746 | 1.45×10¹⁵ |
| 900 | 10¹⁹ | −0.490 | +635 | +635 | +614 | +620 | +643 | 4.83×10¹⁵ |
| 900 | 3×10¹⁹ | −0.405 | +540 | +540 | +520 | +526 | +548 | 1.45×10¹⁶ |
| 900 | 10²⁰ | −0.311 | +436 | +436 | +415 | +422 | +444 | 4.79×10¹⁶ |
| 900 | 3×10²⁰ | −0.224 | +341 | +341 | +320 | +326 | +349 | 1.41×10¹⁷ |
| 900 | 10²¹ | −0.125 | +236 | +235 | +213 | +219 | +245 | 4.45×10¹⁷ |

With four different tenths of the k-points left out of the fit, the mean S at 300 K and 10¹⁹ holes per cm³ is +593.1, +592.9, +592.8 and +593.1.

With electrons, BoltzTraP2's sums give the following, with S in μV/K:

| T (K) | Net doping per cm³ | Fermi level into the band (eV) | S xx | S yy | S zz | Mean S | Mean S in the second model | σ/τ (S/(m s)) |
| --- | --- | --- | --- | --- | --- | --- | --- | --- |
| 300 | 10¹⁷ | −0.095 | −533 | −533 | −533 | −533 | −482 | 9.36×10¹⁵ |
| 300 | 3×10¹⁷ | −0.066 | −439 | −439 | −439 | −439 | −388 | 2.81×10¹⁶ |
| 300 | 10¹⁸ | −0.034 | −337 | −336 | −337 | −337 | −287 | 9.34×10¹⁶ |
| 300 | 3×10¹⁸ | −0.001 | −246 | −245 | −246 | −246 | −199 | 2.79×10¹⁷ |
| 300 | 10¹⁹ | +0.045 | −155 | −154 | −155 | −154 | −115 | 9.19×10¹⁷ |
| 300 | 3×10¹⁹ | +0.111 | −88 | −88 | −88 | −88 | −58 | 2.67×10¹⁸ |
| 300 | 10²⁰ | +0.247 | −43 | −42 | −43 | −43 | −23 | 8.23×10¹⁸ |
| 300 | 3×10²⁰ | +0.480 | −23 | −22 | −22 | −22 | −10 | 2.18×10¹⁹ |
| 600 | 10¹⁷ | −0.246 | −625 | −624 | −625 | −625 | −573 | 8.96×10¹⁵ |
| 600 | 3×10¹⁷ | −0.189 | −531 | −530 | −531 | −530 | −479 | 2.69×10¹⁶ |
| 600 | 10¹⁸ | −0.126 | −427 | −426 | −427 | −427 | −376 | 8.95×10¹⁶ |
| 600 | 3×10¹⁸ | −0.066 | −334 | −333 | −334 | −334 | −284 | 2.68×10¹⁷ |
| 600 | 10¹⁹ | +0.006 | −235 | −234 | −235 | −235 | −187 | 8.85×10¹⁷ |
| 600 | 3×10¹⁹ | +0.091 | −153 | −152 | −153 | −153 | −110 | 2.59×10¹⁸ |
| 600 | 10²⁰ | +0.237 | −84 | −83 | −83 | −83 | −49 | 8.10×10¹⁸ |
| 600 | 3×10²⁰ | +0.475 | −45 | −44 | −44 | −44 | −20 | 2.16×10¹⁹ |
| 900 | 10¹⁷ | −0.419 | −680 | −679 | −680 | −680 | −626 | 8.60×10¹⁵ |
| 900 | 3×10¹⁷ | −0.334 | −586 | −584 | −585 | −585 | −532 | 2.58×10¹⁶ |
| 900 | 10¹⁸ | −0.240 | −482 | −481 | −482 | −482 | −428 | 8.59×10¹⁶ |
| 900 | 3×10¹⁸ | −0.152 | −388 | −387 | −388 | −388 | −335 | 2.57×10¹⁷ |
| 900 | 10¹⁹ | −0.051 | −287 | −286 | −287 | −287 | −235 | 8.51×10¹⁷ |
| 900 | 3×10¹⁹ | +0.056 | −200 | −199 | −200 | −200 | −151 | 2.51×10¹⁸ |
| 900 | 10²⁰ | +0.220 | −119 | −117 | −118 | −118 | −75 | 7.92×10¹⁸ |
| 900 | 3×10²⁰ | +0.465 | −66 | −65 | −65 | −65 | −32 | 2.13×10¹⁹ |

With four different tenths of the k-points left out of the fit, the mean S at 300 K and 10¹⁹ electrons per cm³ is −154.4, −154.4, −154.4 and −154.4.

### With calculated scattering

The power factor S²σ needs the time between collisions, which the calculation of the mobility gave state by state. The figure of merit is zT = S²σT/(κₑ + κₗ), where κₑ is the heat that the carriers conduct and κₗ the lattice's. The means are for grains side by side, which is the most that a polycrystal can conduct. In their Seebeck coefficient each direction counts by its conductivity, whereas AMSET's printout, shown with the mobility, has the plain mean. By convention here, the highest power factor is sought only where the Seebeck coefficient is at least 100 μV/K in size, and the highest zT at any doping. L = κₑ/σT is the Lorenz number, which tends to π²k²/3e² in a metal. The lattice's conductivity is the polymorph's mean from its phonons in the learned potential, with that calculation's limits, which grow when it is hot: 1.2 W/(m K) at 300 K, 0.96 W/(m K) at 600 K and 0.89 W/(m K) at 900 K.

With electrons at 300 K, the tensors that AMSET returned give:

| Electrons per cm³ | σ (S/cm) | S (μV/K) | S²σ (μW/(cm K²)) | κₑ (W/(m K)) | L (10⁻⁸ V²/K²) | zT |
| --- | --- | --- | --- | --- | --- | --- |
| 3×10¹⁷ | 2.32 | −390 | 0.353 | 0.00106 | 1.52 | 0.0087 |
| 10¹⁸ | 7.11 | −294 | 0.614 | 0.00341 | 1.60 | 0.015 |
| 3×10¹⁸ | 19.0 | −212 | 0.854 | 0.00983 | 1.73 | 0.021 |
| 10¹⁹ | 54.0 | −138 | 1.02 | 0.0305 | 1.88 | 0.025 |
| 3×10¹⁹ | 147 | −84 | 1.03 | 0.0869 | 1.98 | 0.024 |
| 10²⁰ | 442 | −44 | 0.852 | 0.278 | 2.09 | 0.017 |

The power factor peaks, between those rows, at 1.05 μW/(cm K²), with 1.8×10¹⁹ electrons per cm³ and S = −108 μV/K. The coarser mesh gives 1.07. The figure of merit peaks, between those rows, at 0.0250, with 1.4×10¹⁹ electrons per cm³ and S = −118 μV/K. The coarser mesh gives 0.0254. The best row has zT = 1.02×10⁻⁴ W/(m K²) × 300 K / (0.0305 + 1.21) W/(m K) = 0.025.

With electrons at 600 K, the tensors that AMSET returned give:

| Electrons per cm³ | σ (S/cm) | S (μV/K) | S²σ (μW/(cm K²)) | κₑ (W/(m K)) | L (10⁻⁸ V²/K²) | zT |
| --- | --- | --- | --- | --- | --- | --- |
| 3×10¹⁷ | 0.865 | −510 | 0.225 | 9.80×10⁻⁴ | 1.89 | 0.014 |
| 10¹⁸ | 2.83 | −409 | 0.473 | 0.00321 | 1.90 | 0.029 |
| 3×10¹⁸ | 8.20 | −319 | 0.836 | 0.00943 | 1.92 | 0.051 |
| 10¹⁹ | 25.8 | −227 | 1.33 | 0.0303 | 1.96 | 0.080 |
| 3×10¹⁹ | 72.2 | −152 | 1.67 | 0.0877 | 2.02 | 0.095 |
| 10²⁰ | 222 | −87 | 1.67 | 0.285 | 2.14 | 0.080 |

The power factor peaks, between those rows, at 1.74 μW/(cm K²), with 5.6×10¹⁹ electrons per cm³ and S = −116 μV/K. The coarser mesh gives 1.75. The figure of merit peaks, between those rows, at 0.0957, with 3.6×10¹⁹ electrons per cm³ and S = −141 μV/K. The coarser mesh gives 0.0963. The best row has zT = 1.67×10⁻⁴ W/(m K²) × 600 K / (0.0877 + 0.965) W/(m K) = 0.095.

With electrons at 900 K, the tensors that AMSET returned give:

| Electrons per cm³ | σ (S/cm) | S (μV/K) | S²σ (μW/(cm K²)) | κₑ (W/(m K)) | L (10⁻⁸ V²/K²) | zT |
| --- | --- | --- | --- | --- | --- | --- |
| 3×10¹⁷ | 0.522 | −577 | 0.174 | 9.00×10⁻⁴ | 1.91 | 0.018 |
| 10¹⁸ | 1.73 | −475 | 0.389 | 0.00298 | 1.91 | 0.039 |
| 3×10¹⁸ | 5.11 | −382 | 0.747 | 0.00883 | 1.92 | 0.075 |
| 10¹⁹ | 16.5 | −284 | 1.34 | 0.0289 | 1.94 | 0.13 |
| 3×10¹⁹ | 47.6 | −201 | 1.91 | 0.0848 | 1.98 | 0.18 |
| 10²⁰ | 148 | −122 | 2.20 | 0.277 | 2.08 | 0.17 |
| 3×10²⁰ | 400 | −69 | 1.90 | 0.790 | 2.20 | 0.10 |

The power factor peaks, between those rows, at 2.21 μW/(cm K²), with 1.1×10²⁰ electrons per cm³ and S = −119 μV/K. The coarser mesh gives 2.21. The figure of merit peaks, between those rows, at 0.184, with 5.0×10¹⁹ electrons per cm³ and S = −165 μV/K. The coarser mesh gives 0.184. The best row has zT = 1.91×10⁻⁴ W/(m K²) × 900 K / (0.0848 + 0.892) W/(m K) = 0.18.

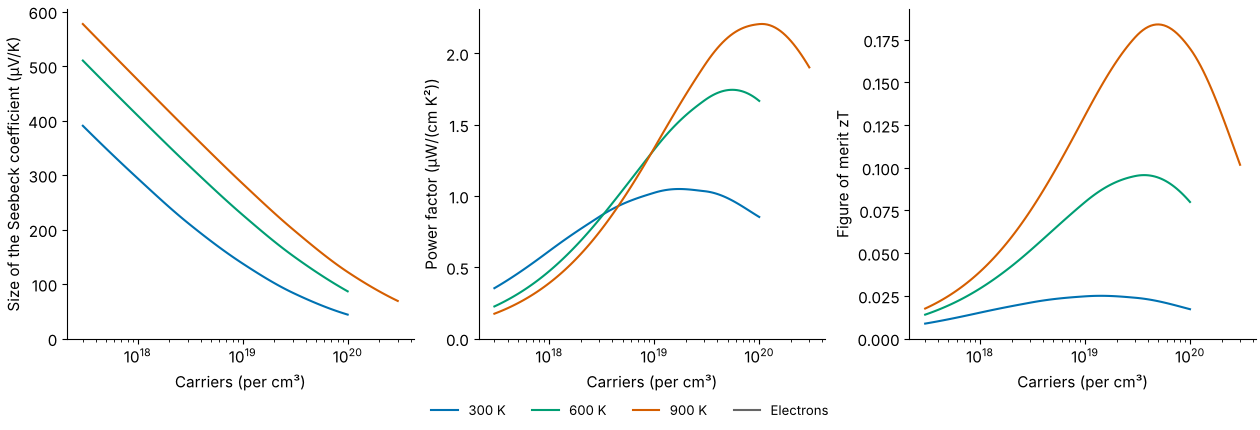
The Seebeck coefficient, power factor and figure of merit of Zn3Ag2As2O9 (S1) against doping, for grains side by side, with calculated scattering rates. Each curve ends at 10²¹ per cm³, or sooner where the Fermi level lies too deep in the band for these sums.

### Limits

The error bar on a Seebeck coefficient from the bands alone is its largest change when a tenth of the k-points is left out of the fit. An error bar on a value with calculated scattering is its change on a coarser mesh. That covers the sampling alone, and not the functional or the model. The electrons' coupling to polar phonons is α = 1.7, and AMSET's rates are only of the first order in it, so their mobility from the Boltzmann equation is rough. No power factor is given for holes. The holes' conductivity mass is over 3 electron masses, so they would go only about an atomic spacing between collisions, and band transport doesn't describe them. The holes are so heavy that they may hop, and the Seebeck coefficient of a band then doesn't apply. The error bar on zT also has that of the lattice's conductivity, 32% at 300 K and taken as the same share when hot, added in quadrature. A power factor is only as good as the mobility, whose limits it shares, and so is zT. The bands are taken as rigid, and as they are at 0 K. Whether the crystal can be doped so far, or survives these temperatures, isn't decided here.
